# Absorption with the atoms in motion: Na4SrTe2F2, polymorph F1

The nominal charges in Na4SrTe2F2 are Na +1, Sr +2, Te -2 and F -1.

## Absorption with the atoms in motion, of Na4SrTe2F2 in polymorph F1

Structure: F1-1 (Cmcm), 18 atoms; these results are for that ordering alone

Displacing a supercell's atoms lets light drive transitions that the static crystal forbids, by momentum or by symmetry, and it shifts and smears the allowed ones. So the independent-particle spectrum of the main supercell of 72 atoms, from the calculation of the gap against temperature, is compared at rest and as displaced for 300 K. Each is VASP's, in r²SCAN+rVV10 at the held density, on a 2×2×2 mesh of 4 distinct wave vectors, with Gaussians of 0.1 eV. It is used up to 6.11 eV, within which the empty bands cover every transition. The density comes from one wave vector and the mesh need not have the crystal's symmetry, so directions that should be alike can differ a little.

### At rest

The least gap on the mesh is 3.1405 eV. VASP printed these diagonal components:

```
  frequency dependent IMAGINARY DIELECTRIC FUNCTION (independent particle, no local field effects) density-density
     E(ev)      X         Y         Z
    2.500000    0.000000    0.000000    0.000000
    2.600000    0.000000    0.000000    0.000000
    2.700000    0.000000    0.000000    0.000000
    2.800000    0.000000    0.000000    0.000000
    2.900000    0.000000    0.000000    0.000000
    3.000000    0.000000    0.000000    0.000000
    3.100000    0.000000    0.000000    0.000000
    3.200000    0.000000    0.000001    0.000024
    3.300000    0.000241    0.000454    0.005197
    3.400000    0.019795    0.035154    0.155685
    3.500000    0.232804    0.372228    0.701919
    3.600000    0.428102    0.603010    1.087913
    3.700000    0.404093    0.949807    1.736520
    3.800000    0.861870    3.454374    3.654056
    3.900000    0.802520    6.549532    5.502569
    4.000000    0.857187    4.462201    6.141427
    4.100000    1.539538    2.253353    2.600029
    4.200000    3.773128    1.344123    2.315263
    4.300000    4.768695    1.488541    2.338887
    4.400000    3.934103    3.237886    3.242666
    4.500000    6.434425    3.026704    3.132966
    4.600000    5.965523    3.450633    3.851608
    4.700000    2.204830    3.401072    4.910508
    4.800000    2.250782    4.069823    4.694324
    4.900000    3.180318    7.948149    7.948059
    5.000000    6.231205    9.081442    9.527267
    5.100000    8.277189    6.483002    6.223557
    5.200000    6.938401    5.424560    5.369282
    5.300000    5.805264    6.168123    6.377745
    5.400000    7.929077    5.512735    5.608183
    5.500000    7.966577    5.618959    6.957866
    5.600000    8.054078    6.091994    8.409614
    5.700000    7.926509    8.163021    9.196235
    5.800000    7.467393    9.126974    7.741764
    5.900000    7.972742    9.913335    6.666199
    6.000000    9.815116    9.789937    7.252271
    6.100000    8.832815   10.444465    8.943289
```

### At 300 K, pattern 1, forward

The least gap on the mesh is 3.1400 eV. VASP printed these diagonal components:

```
  frequency dependent IMAGINARY DIELECTRIC FUNCTION (independent particle, no local field effects) density-density
     E(ev)      X         Y         Z
    2.500000    0.000000    0.000000    0.000000
    2.600000    0.000000    0.000000    0.000000
    2.700000    0.000000    0.000000    0.000000
    2.800000    0.000000    0.000000    0.000000
    2.900000    0.000000    0.000000    0.000000
    3.000000    0.000001    0.000000    0.000000
    3.100000    0.000142    0.000037    0.000054
    3.200000    0.004026    0.001530    0.002405
    3.300000    0.028837    0.015438    0.038120
    3.400000    0.092519    0.109680    0.236000
    3.500000    0.244720    0.361943    0.606661
    3.600000    0.534892    0.901719    1.269468
    3.700000    0.895226    2.168865    2.244638
    3.800000    0.979792    3.300223    3.749216
    3.900000    1.063865    3.871614    4.748688
    4.000000    1.705934    3.572511    4.177730
    4.100000    2.786327    2.827347    3.585304
    4.200000    3.469247    2.463594    3.197502
    4.300000    4.337702    2.701716    2.993937
    4.400000    4.655878    3.233108    3.351323
    4.500000    4.800942    3.317118    4.316440
    4.600000    3.964765    3.762872    4.995396
    4.700000    2.957442    4.495646    5.301942
    4.800000    3.228275    5.533838    6.067049
    4.900000    4.533816    6.616062    7.041824
    5.000000    6.763003    6.417369    6.761623
    5.100000    7.310391    6.418401    6.578531
    5.200000    6.938099    6.721583    6.662827
    5.300000    7.119385    6.259027    6.499336
    5.400000    7.468668    5.948228    6.793340
    5.500000    7.913785    6.960664    7.427108
    5.600000    7.324594    7.564051    7.267258
    5.700000    6.838465    7.744732    7.145908
    5.800000    7.363524    8.066066    7.343045
    5.900000    8.073682    8.962077    7.685419
    6.000000    8.362113    9.296772    8.046993
    6.100000    8.459822    8.400524    8.178078
```

### At 300 K, pattern 1, reversed

The least gap on the mesh is 2.9717 eV. VASP printed these diagonal components:

```
  frequency dependent IMAGINARY DIELECTRIC FUNCTION (independent particle, no local field effects) density-density
     E(ev)      X         Y         Z
    2.500000    0.000000    0.000000    0.000000
    2.600000    0.000000    0.000000    0.000000
    2.700000    0.000000    0.000000    0.000000
    2.800000    0.000000    0.000000    0.000000
    2.900000    0.000000    0.000001    0.000003
    3.000000    0.000061    0.000382    0.000653
    3.100000    0.002118    0.014248    0.022220
    3.200000    0.020557    0.082841    0.124727
    3.300000    0.096294    0.150885    0.282173
    3.400000    0.243452    0.357317    0.659061
    3.500000    0.390565    0.797080    1.343091
    3.600000    0.405788    1.469352    2.324155
    3.700000    0.563206    2.555537    2.866946
    3.800000    0.780055    3.686744    3.377867
    3.900000    1.177645    3.962729    4.048835
    4.000000    1.546172    3.455580    3.963055
    4.100000    2.493973    2.230441    3.167277
    4.200000    3.294414    2.239126    2.666791
    4.300000    4.189105    2.835445    2.545705
    4.400000    4.904462    3.160837    3.444671
    4.500000    3.642156    3.831889    4.180416
    4.600000    4.907978    4.209525    4.718841
    4.700000    3.986208    4.955792    5.230657
    4.800000    3.824719    5.950683    6.221380
    4.900000    5.266432    6.203768    6.385031
    5.000000    5.830934    6.141584    6.164823
    5.100000    6.168217    6.487297    6.191168
    5.200000    6.824610    6.179578    6.421548
    5.300000    7.711309    5.844352    6.542766
    5.400000    8.436732    5.766527    6.885200
    5.500000    7.740085    6.050250    7.478643
    5.600000    6.970243    7.069831    7.894305
    5.700000    6.683878    8.248047    8.299686
    5.800000    7.007925    8.478669    7.688470
    5.900000    7.685931    8.946405    7.268631
    6.000000    9.120820    9.156798    7.830649
    6.100000    9.931038    7.847510    8.365932
```

### At 300 K, pattern 2, forward

The least gap on the mesh is 2.8275 eV. VASP printed these diagonal components:

```
  frequency dependent IMAGINARY DIELECTRIC FUNCTION (independent particle, no local field effects) density-density
     E(ev)      X         Y         Z
    2.500000    0.000000    0.000000    0.000000
    2.600000    0.000000    0.000000    0.000000
    2.700000    0.000000    0.000000    0.000000
    2.800000    0.000087    0.000018    0.000044
    2.900000    0.003435    0.000950    0.002779
    3.000000    0.019571    0.011674    0.041331
    3.100000    0.031281    0.041284    0.127992
    3.200000    0.094926    0.082389    0.170119
    3.300000    0.143395    0.223238    0.360649
    3.400000    0.148104    0.836109    0.646250
    3.500000    0.338599    1.509992    1.141326
    3.600000    0.638554    1.753044    2.216368
    3.700000    0.854158    2.209497    2.859726
    3.800000    0.906308    2.767516    3.373835
    3.900000    0.998426    3.217387    3.915155
    4.000000    1.478968    3.408028    3.765252
    4.100000    3.386063    2.723164    2.876777
    4.200000    3.462236    2.241286    2.573923
    4.300000    3.058877    2.834600    3.030643
    4.400000    4.933833    3.255026    3.525150
    4.500000    6.532111    3.546507    4.020160
    4.600000    3.617322    3.635091    4.646838
    4.700000    2.448057    4.442632    4.929351
    4.800000    2.919481    5.347687    5.559493
    4.900000    4.722712    6.353832    7.121823
    5.000000    5.946724    6.311089    7.385303
    5.100000    5.741631    6.003977    6.181922
    5.200000    7.291527    6.171887    6.128023
    5.300000    8.670179    6.202110    6.289584
    5.400000    8.129230    6.336703    7.005099
    5.500000    7.342303    6.790223    7.566617
    5.600000    6.805297    7.434113    7.691565
    5.700000    7.013814    8.243985    8.091504
    5.800000    7.250782    8.897063    7.991112
    5.900000    7.555989    9.119541    7.735207
    6.000000    8.386854    9.058204    7.578232
    6.100000    8.809693    8.172602    7.586277
```

### At 300 K, pattern 2, reversed

The least gap on the mesh is 3.1804 eV. VASP printed these diagonal components:

```
  frequency dependent IMAGINARY DIELECTRIC FUNCTION (independent particle, no local field effects) density-density
     E(ev)      X         Y         Z
    2.500000    0.000000    0.000000    0.000000
    2.600000    0.000000    0.000000    0.000000
    2.700000    0.000000    0.000000    0.000000
    2.800000    0.000000    0.000000    0.000000
    2.900000    0.000000    0.000000    0.000000
    3.000000    0.000000    0.000000    0.000000
    3.100000    0.000115    0.000002    0.000005
    3.200000    0.005399    0.000113    0.000330
    3.300000    0.039256    0.003201    0.008960
    3.400000    0.086903    0.045190    0.110883
    3.500000    0.221051    0.248300    0.399490
    3.600000    0.479911    0.871688    0.929884
    3.700000    0.934036    1.897920    1.998407
    3.800000    1.382504    3.093637    3.771370
    3.900000    1.315385    4.406658    4.944544
    4.000000    1.426238    3.747958    4.453776
    4.100000    2.726297    3.011731    3.878597
    4.200000    3.439064    2.782301    3.212066
    4.300000    3.389993    2.713471    3.378084
    4.400000    5.078354    2.943807    3.259789
    4.500000    5.652054    3.472388    3.673855
    4.600000    3.711955    3.677302    4.369961
    4.700000    3.101742    3.815899    4.965528
    4.800000    3.343403    5.008087    5.850054
    4.900000    4.316030    6.501492    6.950978
    5.000000    6.293834    6.692011    7.222740
    5.100000    7.026987    6.422874    6.966581
    5.200000    8.207531    6.183366    6.662946
    5.300000    7.912897    6.355612    7.037168
    5.400000    7.023511    6.852280    7.234080
    5.500000    7.562340    7.068075    7.135565
    5.600000    7.411461    6.955546    6.873010
    5.700000    7.413759    7.189612    6.951732
    5.800000    7.716867    8.158755    7.427649
    5.900000    7.816864    9.397175    7.737828
    6.000000    8.061442    9.153798    7.609322
    6.100000    8.479311    7.901054    7.827009
```

### The onset and the weight

VASP's data file has the same curves more finely. Averaged over the three directions, over steps of 0.02 eV, and over each pair of arrangements, they are:

```
E (eV), at rest, pattern 1, pattern 2
2.82 0.0000 0.0000 0.0001
2.84 0.0000 0.0000 0.0002
2.86 0.0000 0.0000 0.0003
2.88 0.0000 0.0000 0.0006
2.90 0.0000 0.0000 0.0012
2.92 0.0000 0.0000 0.0022
2.94 0.0000 0.0000 0.0036
2.96 0.0000 0.0000 0.0057
2.98 0.0000 0.0001 0.0086
3.00 0.0000 0.0002 0.0121
3.02 0.0000 0.0004 0.0163
3.04 0.0000 0.0010 0.0209
3.06 0.0000 0.0020 0.0254
3.08 0.0000 0.0038 0.0297
3.10 0.0000 0.0065 0.0334
3.12 0.0000 0.0107 0.0369
3.14 0.0000 0.0162 0.0405
3.16 0.0000 0.0230 0.0451
3.18 0.0000 0.0308 0.0511
3.20 0.0000 0.0394 0.0590
3.22 0.0000 0.0485 0.0689
3.24 0.0001 0.0584 0.0808
3.26 0.0003 0.0698 0.0946
3.28 0.0008 0.0840 0.1108
3.30 0.0021 0.1023 0.1300
3.32 0.0048 0.1257 0.1537
3.34 0.0106 0.1552 0.1830
3.36 0.0214 0.1912 0.2191
3.38 0.0405 0.2340 0.2623
3.40 0.0712 0.2834 0.3126
3.42 0.1166 0.3394 0.3693
3.44 0.1786 0.4015 0.4314
3.46 0.2558 0.4696 0.4978
3.48 0.3439 0.5438 0.5683
3.50 0.4353 0.6245 0.6435
3.52 0.5209 0.7125 0.7251
3.54 0.5930 0.8089 0.8153
3.56 0.6470 0.9141 0.9160
3.58 0.6830 1.0283 1.0276
3.60 0.7060 1.1514 1.1486
3.62 0.7250 1.2831 1.2755
3.64 0.7521 1.4231 1.4046
3.66 0.8020 1.5706 1.5333
3.68 0.8909 1.7244 1.6619
3.70 1.0343 1.8825 1.7926
3.72 1.2434 2.0421 1.9291
3.74 1.5212 2.2003 2.0738
3.76 1.8612 2.3547 2.2271
3.78 2.2471 2.5035 2.3869
3.80 2.6567 2.6451 2.5490
3.82 3.0659 2.7775 2.7070
3.84 3.4518 2.8978 2.8531
3.86 3.7941 3.0019 2.9781
3.88 4.0751 3.0853 3.0728
3.90 4.2792 3.1438 3.1305
3.92 4.3925 3.1753 3.1498
3.94 4.4043 3.1798 3.1371
3.96 4.3089 3.1600 3.1053
3.98 4.1085 3.1212 3.0708
4.00 3.8160 3.0698 3.0480
4.02 3.4564 3.0133 3.0442
4.04 3.0663 2.9583 3.0579
4.06 2.6890 2.9104 3.0795
4.08 2.3679 2.8734 3.0967
4.10 2.1381 2.8493 3.0992
4.12 2.0201 2.8380 3.0828
4.14 2.0167 2.8382 3.0508
4.16 2.1134 2.8475 3.0119
4.18 2.2802 2.8644 2.9765
4.20 2.4766 2.8891 2.9528
4.22 2.6597 2.9249 2.9449
4.24 2.7944 2.9770 2.9527
4.26 2.8641 3.0508 2.9752
4.28 2.8777 3.1488 3.0128
4.30 2.8665 3.2680 3.0692
4.32 2.8729 3.3993 3.1519
4.34 2.9333 3.5289 3.2685
4.36 3.0634 3.6426 3.4241
4.38 3.2529 3.7305 3.6162
4.40 3.4710 3.7903 3.8329
4.42 3.6816 3.8283 4.0532
4.44 3.8589 3.8571 4.2500
4.46 3.9961 3.8913 4.3970
4.48 4.1036 3.9426 4.4753
4.50 4.1980 4.0161 4.4786
4.52 4.2893 4.1085 4.4152
4.54 4.3739 4.2092 4.3052
4.56 4.4360 4.3037 4.1745
4.58 4.4560 4.3783 4.0481
4.60 4.4185 4.4248 3.9453
4.62 4.3179 4.4439 3.8770
4.64 4.1585 4.4450 3.8465
4.66 3.9541 4.4430 3.8517
4.68 3.7272 4.4539 3.8884
4.70 3.5082 4.4900 3.9520
4.72 3.3335 4.5585 4.0404
4.74 3.2397 4.6609 4.1538
4.76 3.2568 4.7953 4.2950
4.78 3.4024 4.9567 4.4675
4.80 3.6792 5.1384 4.6734
4.82 4.0763 5.3314 4.9114
4.84 4.5724 5.5252 5.1751
4.86 5.1394 5.7084 5.4532
4.88 5.7455 5.8709 5.7310
4.90 6.3570 6.0059 5.9925
4.92 6.9387 6.1116 6.2224
4.94 7.4544 6.1910 6.4081
4.96 7.8679 6.2513 6.5411
4.98 8.1471 6.3008 6.6174
5.00 8.2697 6.3466 6.6390
5.02 8.2309 6.3918 6.6143
5.04 8.0465 6.4356 6.5576
5.06 7.7496 6.4744 6.4884
5.08 7.3842 6.5046 6.4273
5.10 6.9959 6.5252 6.3932
5.12 6.6272 6.5393 6.3989
5.14 6.3145 6.5526 6.4485
5.16 6.0853 6.5707 6.5369
5.18 5.9536 6.5956 6.6511
5.20 5.9152 6.6245 6.7736
5.22 5.9467 6.6508 6.8869
5.24 6.0121 6.6679 6.9775
5.26 6.0749 6.6727 7.0382
5.28 6.1109 6.6685 7.0693
5.30 6.1160 6.6633 7.0771
5.32 6.1055 6.6676 7.0719
5.34 6.1059 6.6900 7.0646
5.36 6.1418 6.7349 7.0640
5.38 6.2255 6.8012 7.0748
5.40 6.3514 6.8836 7.0974
5.42 6.4983 6.9740 7.1288
5.44 6.6382 7.0637 7.1642
5.46 6.7466 7.1448 7.1985
5.48 6.8134 7.2114 7.2262
5.50 6.8473 7.2607 7.2433
5.52 6.8746 7.2928 7.2471
5.54 6.9316 7.3115 7.2380
5.56 7.0517 7.3228 7.2207
5.58 7.2515 7.3334 7.2034
5.60 7.5207 7.3489 7.1964
5.62 7.8215 7.3717 7.2089
5.64 8.1002 7.4010 7.2463
5.66 8.3066 7.4334 7.3086
5.68 8.4133 7.4649 7.3907
5.70 8.4244 7.4933 7.4842
5.72 8.3704 7.5188 7.5804
5.74 8.2905 7.5443 7.6727
5.76 8.2150 7.5737 7.7575
5.78 8.1564 7.6110 7.8350
5.80 8.1126 7.6587 7.9069
5.82 8.0783 7.7188 7.9755
5.84 8.0559 7.7928 8.0426
5.86 8.0574 7.8817 8.1081
5.88 8.0981 7.9862 8.1705
5.90 8.1869 8.1043 8.2265
5.92 8.3193 8.2309 8.2722
5.94 8.4793 8.3576 8.3042
5.96 8.6467 8.4737 8.3202
5.98 8.8062 8.5683 8.3204
6.00 8.9516 8.6336 8.3074
6.02 9.0831 8.6660 8.2849
6.04 9.2014 8.6666 8.2561
6.06 9.3020 8.6402 8.2218
6.08 9.3739 8.5929 8.1805
```

Each is summed from zero, a row standing for 0.01 eV on either side, and the table gives the photon energy by which the area reaches each value. Areas are used since the mesh leaves spikes in the curve itself.

| Area under ε₂ from zero (eV) | Reached at rest by (eV) | At 300 K, pattern 1 (eV) | At 300 K, pattern 2 (eV) | Shift (meV) |
| --- | --- | --- | --- | --- |
| 0.01 | 3.454 | 3.310 | 3.239 | −180 ± 36 |
| 0.03 | 3.511 | 3.411 | 3.375 | −118 ± 18 |
| 0.1 | 3.620 | 3.540 | 3.523 | −89 ± 8 |
| 0.3 | 3.784 | 3.696 | 3.690 | −91 ± 3 |
| 1 | 3.969 | 3.954 | 3.956 | −14 ± 1 |
| 3 | 4.591 | 4.555 | 4.544 | −42 ± 6 |

The area in each window, in eV, shows how the motion changes the absorption there.

| Window (eV) | At rest | At 300 K |
| --- | --- | --- |
| 2.5 to 3.0 | 0.0000 | 0.0003 ± 0.0003 |
| 3.0 to 3.5 | 0.0253 | 0.0772 ± 0.0062 |
| 3.5 to 4.0 | 1.0978 | 1.0615 ± 0.0112 |
| 4.0 to 4.5 | 1.4786 | 1.6504 ± 0.0223 |
| 4.5 to 5.0 | 2.4217 | 2.4683 ± 0.0574 |
| 5.0 to 5.5 | 3.2950 | 3.3888 ± 0.0386 |
| 5.5 to 6.0 | 4.0094 | 3.8575 ± 0.0027 |

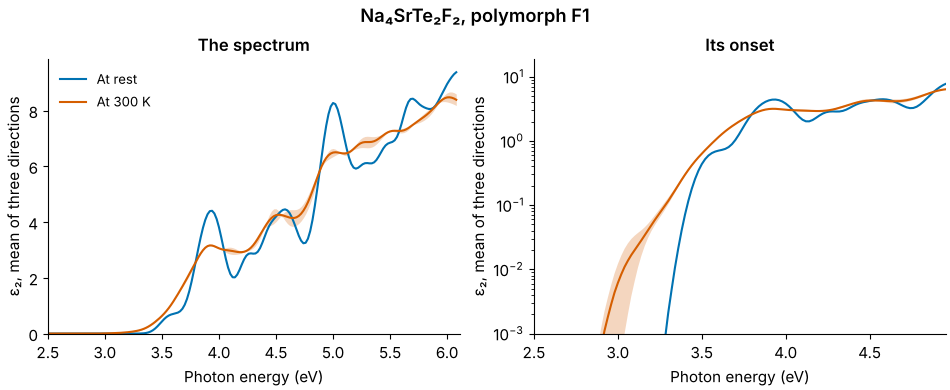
The imaginary part of the permittivity in a supercell of 72 atoms, at rest and displaced as at 300 K, on a linear and a logarithmic scale. The shading spans the two pairs of arrangements. Both curves have the same Gaussian smearing of 0.1 eV.

### Limits

The mesh's least gap at rest is 3.14 eV, against 3.07 eV at the wave vectors where the gap's shift is followed. A mesh this coarse can leave false peaks in either curve, and no finer one was tried.

The smallest areas can follow the smearing's tail and each arrangement's outermost levels, whose least gaps on the mesh are 3.14, 2.97, 2.83 and 3.18 eV. Those depend on the supercell's size, so these shifts aren't the gap's.

Electrons and holes don't interact, the gap is that of r²SCAN+rVV10, and spin–orbit coupling, thermal expansion and polar waves longer than the supercell are left out.

The bars are half the difference between two pairs of arrangements, and at least one in the last digit. They cover sampling alone, and two pairs can agree by chance.

The displacements are those of PET-MAD's harmonic phonons, and DFT's restoring work on them is 1.04 times the harmonic one.

### Wall time and hardware

VASP, r²SCAN+rVV10, self-consistent density and optical spectrum of a supercell of 72 atoms: 10 min of wall time in one run, on 60 virtual x86-64 CPUs of shared hosts, with one rank on each or on every other one
VASP, r²SCAN+rVV10, self-consistent density and optical spectrum of a supercell of 72 atoms: a median of 18.5 min of wall time each (14 to 27 over 4 runs, to the nearest minute), on 16 virtual x86-64 CPUs of shared hosts
